# Electron–phonon coupling and superconductivity: Sn5PbCO4, polymorph S52

The nominal charges in Sn5PbCO4 are Sn +2, Pb +2, C -4 and O -2.

## Electron–phonon coupling and superconductivity of Sn5PbCO4 in polymorph S52

Structure: S52 (P1), 44 atoms

Phonons scatter a metal's electrons between states at the Fermi level, and the strength λ of that scattering sets their extra mass and whether they pair. It is λ = N Σ ⟨|∂H/∂q|²⟩/ω², summed over the modes of a supercell, where N is its density of states for one spin, q is a mode's mass-weighted amplitude, and the mean is over pairs of states at the Fermi level.

The modes are sorted by frequency into groups. A group's modes are displaced together, each by A/ω with a random sign, so that the mean square change ΔH of the Hamiltonian is A² times the group's sum, apart from cross terms that average out over patterns of signs. A is set so that no atom moves by more than 0.04 Å. VASP calculates each arrangement forward and reversed. Its Hamiltonian is rebuilt among the states at rest within 2 eV of the Fermi level, from its levels and the overlaps of the smooth orbitals, and ΔH is half the difference of the two.

Gaussians stand for the Fermi surface, and their width is their standard deviation. S is the weighted sum of |ΔH|² over pairs of different states, and P their weight. Pairs that lie too close in wave vector for the supercell to tell apart have the rest of the weight, n² − P, where n is the mesh's own density of states. They take D, the variance of the states' own shifts. So the mean square is [S + (n² − P) D]/n², or S/P where P exceeds n².

The modes are those of the learned potential PET-MAD. The same runs correct their stiffness: r is DFT's restoring work on a group, −Σ F·u over the atoms' forces and displacements, over the potential's, which is A² for each mode. A group's coupling is then λ = N × mean square/(A² r), and its frequency is the potential's times √r.

### The density of states

The electron density of the primitive cell of 44 atoms was converged on a mesh of 4×3×2, in r²SCAN+rVV10:

```
ENCUT = 500
EDIFF = 4.4e-06
NBANDS = 268
ISMEAR = 0
SIGMA = 0.15
METAGGA = R2SCAN
LUSE_VDW = True
BPARAM = 11.95
CPARAM = 0.0093
ISYM = -1
```

```
       N       E                     dE             d eps       ncg     rms          rms(c)
DAV:   1    -0.875820695247E+03   -0.87582E+03   -0.11537E+01 11400   0.388E+01    0.303E+00
DAV:   2    -0.875702654443E+03    0.11804E+00   -0.21870E+00 12560   0.272E+01    0.217E+00
DAV:   3    -0.875705765788E+03   -0.31113E-02   -0.76465E-01 12760   0.183E+01    0.122E+00
DAV:   4    -0.875749523547E+03   -0.43758E-01   -0.37195E-01 12750   0.689E+00    0.563E-01
DAV:   5    -0.875755977414E+03   -0.64539E-02   -0.61843E-02 12390   0.321E+00    0.268E-01
DAV:   6    -0.875756636014E+03   -0.65860E-03   -0.18251E-02 12350   0.150E+00    0.128E-01
DAV:   7    -0.875756410929E+03    0.22509E-03   -0.45759E-03 12010   0.844E-01    0.865E-02
DAV:   8    -0.875755895247E+03    0.51568E-03   -0.15133E-03 12680   0.365E-01    0.514E-02
DAV:   9    -0.875755726242E+03    0.16901E-03   -0.31972E-04 11630   0.192E-01    0.333E-02
DAV:  10    -0.875755559527E+03    0.16671E-03   -0.82396E-05  9210   0.124E-01    0.108E-02
DAV:  11    -0.875755567174E+03   -0.76473E-05   -0.36527E-05  8590   0.793E-02    0.748E-03
DAV:  12    -0.875755553614E+03    0.13560E-04   -0.70519E-06  5350   0.384E-02    0.399E-03
DAV:  13    -0.875755550989E+03    0.26252E-05   -0.22441E-06  4740   0.487E-02
   1 F= -.87575555E+03 E0= -.87571831E+03  d E =-.744817E-01
 E-fermi :   4.1636
```

With that density and the kinetic-energy density held, the levels were found again on a mesh of 7×6×4, where the electrons fill them to 4.2454 eV. That mesh gives:

| Gaussians' width (eV) | States per eV, spin and cell at the Fermi level |
| --- | --- |
| 0.05 | 3.3792 |
| 0.1 | 2.9324 |
| 0.15 | 2.8493 |
| 0.2 | 2.9198 |
| 0.3 | 3.2053 |

With Gaussians of 0.1 eV, from −1 to +1 eV about the Fermi level in steps of 0.05 eV, it is:

```
6.044 6.064 5.823 5.451 5.148 5.098 5.336 5.686 5.899 5.843 5.561 5.161 4.702 4.188 3.659 3.225 3.002 3.006 3.108 3.116 2.932 2.654 2.463 2.452 2.573 2.735 2.881 2.991 3.078 3.180 3.347 3.605 3.929 4.220 4.356 4.328 4.308 4.486 4.878 5.348 5.772
```

λ and the Sommerfeld coefficient take the density of states at 0.15 eV, 0.130 per eV and atom. The carriers' calculation, which interpolates the bands, has 0.115 at 300 K, a difference that isn't counted in the bars.

### The main supercell, of 88 atoms

Its vectors are 11.63, 11.83 and 14.18 Å long. The potential's phonons, in THz, are:

```
0.69i 0.52i 0.30i 0.17i 0.36 0.41 0.51 0.53 0.56 0.58 0.59 0.69 0.74 0.78 0.83 0.86
0.88 0.90 0.91 0.93 0.95 0.98 0.99 1.00 1.03 1.03 1.07 1.07 1.10 1.12 1.15 1.19
1.19 1.23 1.25 1.27 1.28 1.29 1.32 1.34 1.37 1.38 1.40 1.40 1.45 1.45 1.48 1.50
1.51 1.54 1.58 1.58 1.62 1.64 1.67 1.71 1.72 1.77 1.79 1.80 1.84 1.91 1.92 1.94
1.95 1.97 1.99 2.04 2.04 2.07 2.07 2.15 2.18 2.19 2.25 2.26 2.27 2.32 2.35 2.37
2.39 2.41 2.45 2.47 2.50 2.55 2.56 2.59 2.63 2.64 2.76 2.77 2.79 2.82 2.83 2.84
2.88 2.88 2.95 2.97 2.98 3.04 3.04 3.08 3.08 3.14 3.15 3.16 3.19 3.22 3.24 3.27
3.29 3.33 3.34 3.38 3.39 3.40 3.43 3.45 3.46 3.47 3.51 3.59 3.60 3.63 3.65 3.65
3.68 3.76 3.77 3.85 3.89 3.90 3.92 3.95 3.97 4.00 4.05 4.06 4.09 4.12 4.24 4.25
4.27 4.30 4.42 4.52 4.61 4.63 4.66 4.76 4.85 4.92 4.92 5.05 5.13 5.16 5.42 5.49
5.50 5.60 5.61 5.67 5.80 6.08 6.10 6.17 6.17 6.21 6.33 6.47 6.79 6.82 6.88 7.16
7.25 7.32 7.53 7.59 7.63 7.79 7.91 7.92 7.97 8.09 8.22 8.40 8.44 8.75 8.78 8.83
8.90 8.91 9.17 9.24 9.46 9.96 10.20 12.07 12.08 13.64 13.78 14.43 14.51 15.84 16.04 16.51
16.64 18.13 18.30 18.37 19.11 19.68 19.68 20.06 20.07 20.43 20.44 20.89 20.90 21.03 21.04 21.73
21.75 21.81 21.84 22.05 22.07 23.93 24.02 24.18 24.23 24.61 24.61 24.87 24.89 31.51 31.54 31.96
32.03 32.22 32.23 32.34 32.36 39.55 39.79 40.18 40.43 40.49 40.76 41.03 41.58 42.41 42.58 44.01
44.14 44.15 44.19 45.24 45.30
```

| Group | Modes | From (THz) | To (THz) | Geometric mean (THz) | Share on C | Share on O | Share on Sn | Share on Pb |
| --- | --- | --- | --- | --- | --- | --- | --- | --- |
| 1 | 29 | 0.36 | 1.19 | 0.82 | 0.00 | 0.03 | 0.64 | 0.33 |
| 2 | 52 | 1.23 | 2.50 | 1.78 | 0.01 | 0.07 | 0.73 | 0.18 |
| 3 | 73 | 2.55 | 5.16 | 3.56 | 0.03 | 0.26 | 0.67 | 0.04 |
| 4 | 47 | 5.42 | 14.51 | 7.89 | 0.05 | 0.76 | 0.20 | 0.00 |
| 5 | 56 | 15.84 | 45.30 | 27.05 | 0.34 | 0.65 | 0.01 | 0.00 |

At rest, on a 3×3×2 mesh of 9 distinct wave vectors, VASP gave the lines below. Each batch of displaced runs had its own run at rest, so n and P can differ in their last digits from those shown.

```
       N       E                     dE             d eps       ncg     rms          rms(c)
DAV:   1    -0.177898370468E+04   -0.17790E+04   -0.56695E+01 18495   0.110E+02    0.269E+01
DAV:   2    -0.175511572866E+04    0.23868E+02   -0.30876E+02 19440   0.100E+02    0.130E+01
DAV:   3    -0.175355474209E+04    0.15610E+01   -0.25421E+01 19320   0.299E+01    0.903E+00
DAV:   4    -0.175080297346E+04    0.27518E+01   -0.82851E+00 18465   0.340E+01    0.264E+00
DAV:   5    -0.175144345794E+04   -0.64048E+00   -0.62589E+00 19260   0.149E+01    0.223E+00
DAV:   6    -0.175150049422E+04   -0.57036E-01   -0.71243E-01 19365   0.636E+00    0.175E+00
DAV:   7    -0.175151080323E+04   -0.10309E-01   -0.21504E-01 19140   0.401E+00    0.932E-01
DAV:   8    -0.175149570891E+04    0.15094E-01   -0.10299E-01 19365   0.372E+00    0.299E-01
DAV:   9    -0.175150541967E+04   -0.97108E-02   -0.11656E-01 18915   0.217E+00    0.324E-01
DAV:  10    -0.175150699823E+04   -0.15786E-02   -0.17192E-02 19230   0.809E-01    0.348E-01
DAV:  11    -0.175150636758E+04    0.63065E-03   -0.27097E-03 18330   0.374E-01    0.296E-01
DAV:  12    -0.175150455297E+04    0.18146E-02   -0.34913E-03 18450   0.676E-01    0.138E-01
DAV:  13    -0.175150480410E+04   -0.25113E-03   -0.84515E-03 19425   0.491E-01    0.248E-01
DAV:  14    -0.175150468988E+04    0.11422E-03   -0.24687E-03 17700   0.288E-01    0.222E-01
DAV:  15    -0.175150470363E+04   -0.13749E-04   -0.21382E-04 16470   0.724E-02    0.226E-01
DAV:  16    -0.175150448248E+04    0.22115E-03   -0.55404E-05 10875   0.791E-02    0.202E-01
DAV:  17    -0.175150376668E+04    0.71580E-03   -0.28764E-03 17355   0.531E-01    0.717E-02
DAV:  18    -0.175150397360E+04   -0.20691E-03   -0.15168E-03 18405   0.144E-01    0.664E-02
DAV:  19    -0.175150394774E+04    0.25859E-04   -0.86287E-05 12915   0.516E-02    0.581E-02
DAV:  20    -0.175150394709E+04    0.64731E-06   -0.17100E-05  9480   0.337E-02
   1 F= -.17515039E+04 E0= -.17514543E+04  d E =-.992087E-01
 E-fermi :   4.2812
```

The root mean square force is 0.024 eV/Å. The levels within 0.45 eV of the Fermi level, measured from it, are:

```
(0, 0, 0.25): −0.392 0.127 0.253 0.344 0.419
(0, 0.333, −0.25): −0.126 −0.075 0.141 0.293 0.444
(0, 0.333, 0.25): −0.441 −0.121 −0.083 0.138 0.295 0.440
(0.333, −0.333, −0.25): −0.308 −0.224 −0.072 0.227 0.236 0.387
(0.333, −0.333, 0.25): −0.299 −0.218 −0.091 0.215 0.249 0.393
(0.333, 0, −0.25): −0.431 −0.176 −0.158 −0.064 0.281
(0.333, 0, 0.25): −0.426 −0.173 −0.150 −0.066 0.278
(0.333, 0.333, −0.25): −0.419 −0.352 −0.290 −0.089 0.298
(0.333, 0.333, 0.25): −0.420 −0.341 −0.273 −0.086 0.308
```

With Gaussians of 0.15 eV this mesh has n = 4.9524 states per eV and spin, and its pairs of different states have the weight P = 18.0061 per eV².

As an example of the elements, these are the sizes in meV of pattern 2's ΔH among the levels nearest the Fermi level at (0, 0.333, 0.25), which lie at −0.441, −0.121, −0.083, 0.138, 0.295 and 0.440 eV:

```
Group 1
   2.25    0.81    2.83    2.08    2.76    1.66
   0.81    3.73    3.46    3.83    2.31    4.55
   2.83    3.46    7.12    1.76    3.18    3.84
   2.08    3.83    1.76    4.20    4.22    2.39
   2.76    2.31    3.18    4.22    1.90    3.44
   1.66    4.55    3.84    2.39    3.44    1.70
Group 2
   1.54   10.29    4.20    3.48    3.75    5.42
  10.29    1.17    3.27   10.00    5.82    4.11
   4.20    3.27    0.53    7.88    6.79    0.55
   3.48   10.00    7.88    8.03    5.31    9.45
   3.75    5.82    6.79    5.31    2.42    8.66
   5.42    4.11    0.55    9.45    8.66    3.10
Group 3
   0.56    2.88    2.33    1.44    2.95    1.73
   2.88    2.90    5.08    1.33    2.28    0.53
   2.33    5.08    7.70    0.12    2.91    6.37
   1.44    1.33    0.12    2.14    1.09    6.11
   2.95    2.28    2.91    1.09    0.20    0.38
   1.73    0.53    6.37    6.11    0.38    5.32
Group 4
   9.75    0.41    0.72    0.87    1.51    0.94
   0.41    6.95    0.99    1.22    0.53    0.36
   0.72    0.99    7.40    0.18    0.63    0.68
   0.87    1.22    0.18    7.20    1.32    0.66
   1.51    0.53    0.63    1.32    7.20    0.92
   0.94    0.36    0.68    0.66    0.92    5.05
Group 5
   3.00    0.97    1.00    0.46    0.73    0.65
   0.97    3.45    0.41    0.87    0.44    1.20
   1.00    0.41    2.30    0.52    0.43    0.77
   0.46    0.87    0.52    2.95    0.57    0.84
   0.73    0.44    0.43    0.57    3.30    0.62
   0.65    1.20    0.77    0.84    0.62    3.35
```

Pattern 2. VASP's last line for each group, forward and then reversed:

```
   1 F= -.17515014E+04 E0= -.17514517E+04  d E =-.993966E-01
   1 F= -.17515016E+04 E0= -.17514520E+04  d E =-.991206E-01
   1 F= -.17514841E+04 E0= -.17514352E+04  d E =-.977874E-01
   1 F= -.17514798E+04 E0= -.17514293E+04  d E =-.100973E+00
   1 F= -.17514840E+04 E0= -.17514342E+04  d E =-.995023E-01
   1 F= -.17514879E+04 E0= -.17514383E+04  d E =-.991031E-01
   1 F= -.17514605E+04 E0= -.17514109E+04  d E =-.991203E-01
   1 F= -.17514576E+04 E0= -.17514079E+04  d E =-.993096E-01
   1 F= -.17512613E+04 E0= -.17512117E+04  d E =-.991399E-01
   1 F= -.17512679E+04 E0= -.17512183E+04  d E =-.993197E-01
```

| Group | A² (meV) | DFT's work (meV) | S (meV²/eV²) | D (meV²) | Mean square (meV²) | Its λ |
| --- | --- | --- | --- | --- | --- | --- |
| 1 | 0.1015 | 6.70 | 176.530 | 11.515 | 10.259 | 0.2581 |
| 2 | 0.7517 | 40.86 | 966.443 | 22.202 | 45.307 | 0.3185 |
| 3 | 0.4640 | 35.27 | 201.690 | 9.535 | 10.758 | 0.1295 |
| 4 | 1.8920 | 89.57 | 10.699 | 0.607 | 0.598 | 0.0018 |
| 5 | 8.4712 | 478.07 | 14.500 | 0.477 | 0.718 | 0.0005 |

Pattern 3. VASP's last line for each group, forward and then reversed:

```
   1 F= -.17514947E+04 E0= -.17514439E+04  d E =-.101581E+00
   1 F= -.17515014E+04 E0= -.17514526E+04  d E =-.976570E-01
   1 F= -.17514877E+04 E0= -.17514378E+04  d E =-.999526E-01
   1 F= -.17514894E+04 E0= -.17514399E+04  d E =-.989360E-01
   1 F= -.17514938E+04 E0= -.17514444E+04  d E =-.987281E-01
   1 F= -.17514890E+04 E0= -.17514391E+04  d E =-.997256E-01
   1 F= -.17514835E+04 E0= -.17514340E+04  d E =-.990494E-01
   1 F= -.17514852E+04 E0= -.17514355E+04  d E =-.993752E-01
   1 F= -.17512675E+04 E0= -.17512179E+04  d E =-.991440E-01
   1 F= -.17512554E+04 E0= -.17512058E+04  d E =-.993193E-01
```

| Group | A² (meV) | DFT's work (meV) | S (meV²/eV²) | D (meV²) | Mean square (meV²) | Its λ |
| --- | --- | --- | --- | --- | --- | --- |
| 1 | 0.2398 | 15.21 | 470.212 | 67.871 | 37.215 | 0.3963 |
| 2 | 0.5315 | 30.72 | 619.421 | 19.227 | 30.367 | 0.3019 |
| 3 | 0.3310 | 24.14 | 122.171 | 8.896 | 7.346 | 0.1240 |
| 4 | 0.8238 | 38.43 | 5.119 | 0.168 | 0.253 | 0.0018 |
| 5 | 8.6342 | 483.69 | 12.567 | 0.494 | 0.644 | 0.0004 |

Here N = 2 × 2.8493 = 5.6985 per eV, which is kept at every width. Pattern 1 wasn't run to its end, and isn't used. Averaged over the patterns:

| Group | r | Frequency times √r (THz) | λ at 0.05 eV | λ at 0.1 eV | λ at 0.15 eV | λ at 0.2 eV | λ at 0.3 eV |
| --- | --- | --- | --- | --- | --- | --- | --- |
| 1 | 2.232 | 1.23 | 0.4528 | 0.3055 | 0.3272 | 0.3475 | 0.3460 |
| 2 | 1.078 | 1.85 | 0.1330 | 0.2872 | 0.3102 | 0.2973 | 0.2702 |
| 3 | 1.020 | 3.59 | 0.1367 | 0.1295 | 0.1267 | 0.1290 | 0.1266 |
| 4 | 1.000 | 7.89 | 0.0007 | 0.0014 | 0.0018 | 0.0022 | 0.0030 |
| 5 | 1.004 | 27.10 | 0.0002 | 0.0003 | 0.0005 | 0.0006 | 0.0008 |
| Sum |  |  | 0.7234 | 0.7239 | 0.7664 | 0.7765 | 0.7466 |

### The small supercell, of 44 atoms

Its vectors are 7.48, 9.04 and 14.18 Å long. The potential's phonons, in THz, are:

```
0.69i 0.17i 0.41 0.56 0.58 0.69 0.78 0.86 0.91 0.99 1.00 1.03 1.07 1.12 1.19 1.23
1.25 1.29 1.32 1.38 1.40 1.45 1.48 1.50 1.58 1.64 1.67 1.72 1.79 1.92 1.95 1.99
2.04 2.07 2.15 2.19 2.26 2.35 2.39 2.41 2.47 2.55 2.63 2.77 2.79 2.82 2.83 2.88
2.98 3.04 3.08 3.15 3.19 3.24 3.29 3.34 3.38 3.45 3.47 3.51 3.60 3.63 3.68 3.77
3.90 3.95 3.98 4.00 4.09 4.12 4.25 4.30 4.42 4.63 4.85 4.92 5.05 5.13 5.50 5.60
5.80 6.10 6.17 6.33 6.47 6.88 7.16 7.32 7.59 7.91 7.97 8.09 8.40 8.75 8.91 9.17
9.46 9.96 12.07 13.64 14.51 15.84 16.51 18.13 18.37 19.68 20.06 20.44 20.89 21.03 21.73 21.84
22.05 23.93 24.23 24.61 24.87 31.51 31.96 32.22 32.34 39.55 40.18 40.43 41.58 42.41 44.15 44.19
45.24
```

| Group | Modes | From (THz) | To (THz) | Geometric mean (THz) | Share on C | Share on O | Share on Sn | Share on Pb |
| --- | --- | --- | --- | --- | --- | --- | --- | --- |
| 1 | 17 | 0.41 | 1.32 | 0.91 | 0.01 | 0.04 | 0.63 | 0.32 |
| 2 | 24 | 1.38 | 2.63 | 1.92 | 0.01 | 0.07 | 0.76 | 0.16 |
| 3 | 35 | 2.77 | 5.13 | 3.64 | 0.03 | 0.28 | 0.66 | 0.04 |
| 4 | 23 | 5.50 | 14.51 | 7.95 | 0.05 | 0.76 | 0.19 | 0.00 |
| 5 | 28 | 15.84 | 45.24 | 27.00 | 0.34 | 0.65 | 0.01 | 0.00 |

At rest, on a 4×3×2 mesh of 12 distinct wave vectors, VASP gave the lines below. Each batch of displaced runs had its own run at rest, so n and P can differ in their last digits from those shown.

```
       N       E                     dE             d eps       ncg     rms          rms(c)
DAV:   1    -0.875759711952E+03   -0.87576E+03   -0.11465E+01 11340   0.367E+01    0.299E+00
DAV:   2    -0.875693819717E+03    0.65892E-01   -0.19834E+00 12820   0.257E+01    0.217E+00
DAV:   3    -0.875708631778E+03   -0.14812E-01   -0.69769E-01 12640   0.167E+01    0.120E+00
DAV:   4    -0.875750426587E+03   -0.41795E-01   -0.33132E-01 12590   0.652E+00    0.542E-01
DAV:   5    -0.875756243931E+03   -0.58173E-02   -0.55449E-02 12480   0.298E+00    0.253E-01
DAV:   6    -0.875756608588E+03   -0.36466E-03   -0.16220E-02 12110   0.146E+00    0.120E-01
DAV:   7    -0.875756379193E+03    0.22939E-03   -0.38430E-03 12040   0.792E-01    0.795E-02
DAV:   8    -0.875755824678E+03    0.55452E-03   -0.13353E-03 12740   0.320E-01    0.445E-02
DAV:   9    -0.875755692829E+03    0.13185E-03   -0.26448E-04 11880   0.177E-01    0.299E-02
DAV:  10    -0.875755532545E+03    0.16028E-03   -0.68039E-05  8820   0.112E-01    0.907E-03
DAV:  11    -0.875755560936E+03   -0.28391E-04   -0.22408E-05  7050   0.787E-02    0.590E-03
DAV:  12    -0.875755546903E+03    0.14033E-04   -0.52868E-06  4960   0.391E-02    0.234E-03
DAV:  13    -0.875755548234E+03   -0.13307E-05   -0.33880E-06  4700   0.446E-02
   1 F= -.87575555E+03 E0= -.87571831E+03  d E =-.744809E-01
 E-fermi :   4.1636
```

The root mean square force is 0.024 eV/Å. The levels within 0.45 eV of the Fermi level, measured from it, are:

```
(0.125, −0.333, −0.25): −0.383 −0.168 −0.043
(0.125, −0.333, 0.25): −0.390 −0.162 −0.031
(0.125, 0, −0.25): −0.449 −0.363 −0.063 0.034 0.215
(0.125, 0, 0.25): −0.438 −0.340 −0.079 0.050 0.214
(0.125, 0.333, −0.25): −0.336 −0.240 −0.035 0.411
(0.125, 0.333, 0.25): −0.325 −0.242 −0.029 0.417
(0.375, −0.333, −0.25): −0.205 0.421
(0.375, −0.333, 0.25): −0.214 0.427
(0.375, 0, −0.25): −0.332 −0.237 −0.080 0.421
(0.375, 0, 0.25): −0.327 −0.224 −0.073 0.432
(0.375, 0.333, −0.25): −0.214 0.382
(0.375, 0.333, 0.25): −0.219 0.387
```

With Gaussians of 0.15 eV this mesh has n = 3.2337 states per eV and spin, and its pairs of different states have the weight P = 7.3595 per eV².

As an example of the elements, these are the sizes in meV of pattern 1's ΔH among the levels nearest the Fermi level at (0.125, 0, −0.25), which lie at −0.553, −0.449, −0.363, −0.063, 0.034 and 0.215 eV:

```
Group 1
  18.84   11.98   13.69    7.77    7.92   12.06
  11.98    5.91    7.82    6.46    9.29    3.41
  13.69    7.82    0.46    7.24    3.62    5.79
   7.77    6.46    7.24    1.83    4.05   12.22
   7.92    9.29    3.62    4.05    3.19    7.40
  12.06    3.41    5.79   12.22    7.40    8.27
Group 2
  21.18    4.88    8.41   10.10    3.60    6.38
   4.88    9.50    5.38    3.69   12.96    4.85
   8.41    5.38    1.54    6.28    1.77    5.25
  10.10    3.69    6.28    5.89    6.29    6.15
   3.60   12.96    1.77    6.29   16.99   12.73
   6.38    4.85    5.25    6.15   12.73    7.44
Group 3
   5.24    2.72    3.64    1.94    4.55    4.78
   2.72    1.35    6.19    2.40    2.67    4.90
   3.64    6.19    0.08    5.81    4.84    8.38
   1.94    2.40    5.81    6.69    5.80    6.78
   4.55    2.67    4.84    5.80    3.58    1.13
   4.78    4.90    8.38    6.78    1.13   11.18
Group 4
   5.40    0.12    1.49    1.03    0.31    0.65
   0.12    5.70    1.21    0.80    0.25    0.70
   1.49    1.21    6.90    2.12    1.24    1.34
   1.03    0.80    2.12    8.10    1.35    1.09
   0.31    0.25    1.24    1.35    6.60    0.75
   0.65    0.70    1.34    1.09    0.75    7.20
Group 5
   0.60    0.46    0.32    1.04    1.00    0.99
   0.46    0.75    0.90    0.66    0.91    0.37
   0.32    0.90    0.70    1.85    1.22    0.60
   1.04    0.66    1.85    0.05    0.42    0.62
   1.00    0.91    1.22    0.42    0.35    0.80
   0.99    0.37    0.60    0.62    0.80    0.90
```

Pattern 1. VASP's last line for each group, forward and then reversed:

```
   1 F= -.87575098E+03 E0= -.87571395E+03  d E =-.740473E-01
   1 F= -.87574881E+03 E0= -.87571135E+03  d E =-.749308E-01
   1 F= -.87574099E+03 E0= -.87570348E+03  d E =-.750053E-01
   1 F= -.87574891E+03 E0= -.87571199E+03  d E =-.738350E-01
   1 F= -.87574537E+03 E0= -.87570881E+03  d E =-.731305E-01
   1 F= -.87574778E+03 E0= -.87570984E+03  d E =-.758857E-01
   1 F= -.87573701E+03 E0= -.87569983E+03  d E =-.743618E-01
   1 F= -.87573512E+03 E0= -.87569782E+03  d E =-.746087E-01
   1 F= -.87561629E+03 E0= -.87557902E+03  d E =-.745252E-01
   1 F= -.87560856E+03 E0= -.87557133E+03  d E =-.744571E-01
```

| Group | A² (meV) | DFT's work (meV) | S (meV²/eV²) | D (meV²) | Mean square (meV²) | Its λ |
| --- | --- | --- | --- | --- | --- | --- |
| 1 | 0.3618 | 10.41 | 416.021 | 35.819 | 50.394 | 0.2704 |
| 2 | 0.7825 | 21.14 | 453.457 | 20.873 | 49.547 | 0.1661 |
| 3 | 0.4797 | 17.42 | 182.782 | 33.560 | 27.420 | 0.1578 |
| 4 | 1.6488 | 37.17 | 11.506 | 1.958 | 1.680 | 0.0029 |
| 5 | 10.0922 | 286.06 | 9.396 | 1.511 | 1.346 | 0.0004 |

Pattern 2. VASP's last line for each group, forward and then reversed:

```
   1 F= -.87575135E+03 E0= -.87571419E+03  d E =-.743334E-01
   1 F= -.87575256E+03 E0= -.87571516E+03  d E =-.747960E-01
   1 F= -.87574903E+03 E0= -.87571217E+03  d E =-.737297E-01
   1 F= -.87573835E+03 E0= -.87570085E+03  d E =-.749950E-01
   1 F= -.87574757E+03 E0= -.87571050E+03  d E =-.741414E-01
   1 F= -.87574732E+03 E0= -.87570988E+03  d E =-.748633E-01
   1 F= -.87574412E+03 E0= -.87570683E+03  d E =-.745800E-01
   1 F= -.87574273E+03 E0= -.87570554E+03  d E =-.743797E-01
   1 F= -.87558279E+03 E0= -.87554560E+03  d E =-.743762E-01
   1 F= -.87558782E+03 E0= -.87555053E+03  d E =-.745713E-01
```

| Group | A² (meV) | DFT's work (meV) | S (meV²/eV²) | D (meV²) | Mean square (meV²) | Its λ |
| --- | --- | --- | --- | --- | --- | --- |
| 1 | 0.2303 | 5.84 | 233.922 | 35.663 | 32.933 | 0.2776 |
| 2 | 0.9154 | 23.20 | 644.762 | 72.799 | 83.222 | 0.2385 |
| 3 | 0.4361 | 15.36 | 100.278 | 19.027 | 15.225 | 0.0964 |
| 4 | 1.0484 | 23.94 | 12.715 | 2.044 | 1.821 | 0.0050 |
| 5 | 12.1892 | 341.19 | 33.544 | 3.816 | 4.338 | 0.0010 |

Pattern 3. VASP's last line for each group, forward and then reversed:

```
   1 F= -.87575346E+03 E0= -.87571630E+03  d E =-.743198E-01
   1 F= -.87575320E+03 E0= -.87571594E+03  d E =-.745341E-01
   1 F= -.87573795E+03 E0= -.87570084E+03  d E =-.742212E-01
   1 F= -.87575493E+03 E0= -.87571768E+03  d E =-.744933E-01
   1 F= -.87574177E+03 E0= -.87570386E+03  d E =-.758142E-01
   1 F= -.87573575E+03 E0= -.87569914E+03  d E =-.732249E-01
   1 F= -.87571924E+03 E0= -.87568184E+03  d E =-.748065E-01
   1 F= -.87571959E+03 E0= -.87568251E+03  d E =-.741539E-01
   1 F= -.87556272E+03 E0= -.87552544E+03  d E =-.745611E-01
   1 F= -.87556672E+03 E0= -.87552953E+03  d E =-.743937E-01
```

| Group | A² (meV) | DFT's work (meV) | S (meV²/eV²) | D (meV²) | Mean square (meV²) | Its λ |
| --- | --- | --- | --- | --- | --- | --- |
| 1 | 0.2091 | 4.34 | 306.947 | 14.353 | 33.605 | 0.3120 |
| 2 | 0.6912 | 17.85 | 366.314 | 32.833 | 44.756 | 0.1699 |
| 3 | 0.8672 | 31.94 | 257.221 | 26.952 | 32.582 | 0.1037 |
| 4 | 3.1179 | 73.16 | 22.643 | 5.752 | 3.869 | 0.0035 |
| 5 | 13.5729 | 381.77 | 15.840 | 1.896 | 2.077 | 0.0004 |

Here N = 1 × 2.8493 = 2.8493 per eV, which is kept at every width. Averaged over the patterns:

| Group | r | Frequency times √r (THz) | λ at 0.05 eV | λ at 0.1 eV | λ at 0.15 eV | λ at 0.2 eV | λ at 0.3 eV |
| --- | --- | --- | --- | --- | --- | --- | --- |
| 1 | 1.468 | 1.11 | 0.1873 | 0.2204 | 0.2867 | 0.3145 | 0.3338 |
| 2 | 1.086 | 2.00 | 0.1594 | 0.1817 | 0.1915 | 0.1964 | 0.2066 |
| 3 | 1.032 | 3.70 | 0.0879 | 0.1008 | 0.1193 | 0.1310 | 0.1342 |
| 4 | 0.998 | 7.95 | 0.0040 | 0.0036 | 0.0038 | 0.0041 | 0.0043 |
| 5 | 1.006 | 27.08 | 0.0005 | 0.0005 | 0.0006 | 0.0006 | 0.0006 |
| Sum |  |  | 0.4391 | 0.5069 | 0.6019 | 0.6466 | 0.6796 |

### The coupling and the temperature

| Gaussians' width (eV) | States per eV and atom at the Fermi level | λ in 88 atoms, at a fixed density of states | λ in 44 atoms, at a fixed density of states |
| --- | --- | --- | --- |
| 0.05 | 0.1536 | 0.723 | 0.439 |
| 0.1 | 0.1333 | 0.724 | 0.507 |
| 0.15 | 0.1295 | 0.766 | 0.602 |
| 0.2 | 0.1327 | 0.777 | 0.647 |
| 0.3 | 0.1457 | 0.747 | 0.680 |

The main supercell's patterns give 0.708 and 0.824 at 0.15 eV, and their mean is λ = 0.766. Each group's standard deviation over the patterns, as a share of its mean and pooled over the supercells, is 0.18, 0.18, 0.23, 0.23 and 0.47. Times its part of λ and over √2, these give 0.0425, 0.0384, 0.0206, 0.0003 and 0.0002, which in quadrature are the sampling error. The other errors are the difference from the smaller supercell, the average's largest change over the widths at which its mesh keeps half its density of states, and the density of states' largest change with the width:

| Sampling | Difference from the smaller cell, its sampling included | Gaussians' width in the average | In the density of states | In quadrature |
| --- | --- | --- | --- | --- |
| 0.061 | 0.165 | 0.043 | 0.143 | 0.230 |

At 47.99 K for each THz the groups' frequencies are 59, 89, 172, 379 and 1301 K. Weighted by their parts of λ, their logarithmic mean is ω_log = 84 K and their root mean square is ω₂ = 104 K.

Allen and Dynes's formula is Tc = f₁ f₂ (ω_log/1.2) exp[−1.04 (1 + λ)/(λ − μ* (1 + 0.62 λ))], with f₁ = [1 + (λ/(2.46 (1 + 3.8 μ*)))^(3/2)]^(1/3) and f₂ = 1 + (ω₂/ω_log − 1) λ²/(λ² + (1.82 (1 + 6.3 μ*) ω₂/ω_log)²). It is zero where the denominator isn't positive. For μ* = 0.1 the denominator is 0.619, f₁ = 1.035 and f₂ = 1.010. In K, at λ and at the two ends of its bar:

| Coulomb repulsion μ*, a setting | At λ = 0.77 | At λ = 0.54 | At λ = 1.00 |
| --- | --- | --- | --- |
| 0 | 6.9 | 3.7 | 9.7 |
| 0.1 | 3.7 | 1.4 | 6.2 |
| 0.13 | 3.0 | 0.87 | 5.3 |
| 0.16 | 2.3 | 0.51 | 4.4 |

The electrons' heat capacity is γT, with γ = (π²k²/3) × 0.1295 per eV and atom × (1 + λ) = 0.539 mJ/K² for a mole of atoms.

The density's relative error, 0.186, moves both factors, and λ's other errors come to 0.181, so γ's bar is 0.305 × √(0.181² + [0.186 × (1 + 2λ)]²) = 0.154 mJ/K². The smaller supercell has ω_log = 83 K.

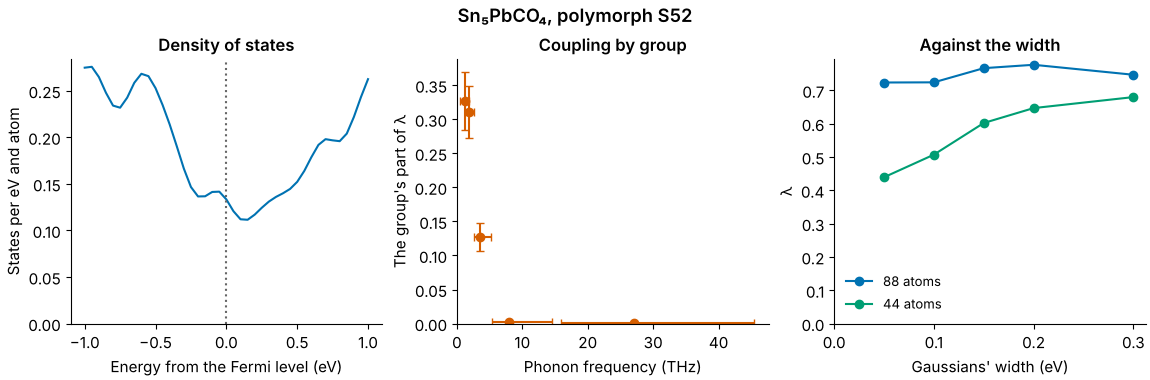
The density of states of both spins, with Gaussians of 0.1 eV (left). Each group of phonons' part of the coupling λ in the main supercell, with its range of frequencies and its sampling error (middle). The whole of λ against the width of the Gaussians that stand for the Fermi surface, at a fixed density of states (right).

### Limits

The main supercell holds 2 of the phonons' wave vectors, and the smaller one Γ alone. In the smaller one, pairs of different states have 70% of the weight, against 73% in the main one, and the states' own shifts stand in for the rest.

The Coulomb repulsion μ* wasn't calculated, so the temperature is given for several settings, and always with the same mean phonon.

Every mode takes its group's mean correction to the stiffness, though the coupling itself softens the modes that couple most. Using the mean therefore tends to underestimate λ, which no bar covers.

The theory is isotropic and harmonic. Spin polarisation, spin fluctuations and spin–orbit coupling are left out, and no bar covers those or the functional's error.

Relaxed in PET-MAD the atoms moved by up to 0.44 Å, so its curvatures were taken at DFT's positions.

Modes that are imaginary or under 0.25 THz in PET-MAD, which need not be so in DFT, are left out: 4 of the supercell's 261.

### Wall time and hardware

Phonons by finite displacements in PET-MAD, supercells of 88 and 44 atoms: 648 s of wall time on 16 virtual x86-64 CPUs (AMD EPYC), loading included
VASP, r²SCAN+rVV10, 44 atoms on 84 wave vectors: 2967 s of wall time on 60 virtual x86-64 CPUs
VASP, r²SCAN+rVV10, displaced supercell of 88 atoms on 9 wave vectors: a median of 1526 s of wall time each over 20 runs, on 60 virtual x86-64 CPUs
VASP, r²SCAN+rVV10, displaced supercell of 44 atoms on 12 wave vectors: a median of 326 s of wall time each over 30 runs, on 60 virtual x86-64 CPUs
